# The orderings of Mn5Co3F26 on framework F1

The nominal charges in Mn5Co3F26 are Mn +4, Co +2 and F -1. This lists ways in which its elements can be arranged on one framework, each relaxed, atoms and cell together. These energies come from a learned interatomic potential, not from DFT, and are for static structures at zero pressure.

Framework F1 was taken from state S1. In its cell of 34 atoms, Mn and Co share sites, which gives 56 arrangements. With the shared sites taken as alike it has space group C2/c, and 4 symmetry operations map the cell on itself. Symmetry leaves 14 distinct ones, and all were relaxed.

The mean cell, in Å and degrees: a 5.005, b 5.230, c 15.610, α 93.7, β 99.1, γ 90.1
Its other atoms, in fractional coordinates:
F 0.108 0.477 0.781
F 0.946 0.824 0.184
F 0.578 0.373 0.722
F 0.468 0.939 0.240
F 0.515 0.008 0.552
F 0.480 0.629 0.099
F 0.600 0.659 0.868
F 0.974 0.893 0.495
F 0.360 0.699 0.412
F 0.350 0.343 0.954
F 0.726 0.947 0.012
F 0.245 0.694 0.634
F 0.628 0.499 0.551
F 0.880 0.448 0.012
F 0.834 0.318 0.184
F 0.088 0.125 0.324
F 0.263 0.977 0.781
F 0.977 0.194 0.635
F 0.819 0.626 0.325
F 0.213 0.129 0.100
F 0.861 0.159 0.867
F 0.091 0.384 0.495
F 0.630 0.198 0.412
F 0.735 0.874 0.722
F 0.352 0.432 0.240
F 0.199 0.842 0.954
The shared sites:
1 0.420 0.676 0.751
2 0.539 0.644 0.984
3 0.920 0.176 0.751
4 0.149 0.127 0.220
5 0.794 0.197 0.516
6 0.303 0.697 0.516
7 0.660 0.627 0.220
8 0.039 0.144 0.984

Each line gives the elements on the shared sites in that order, the space group before relaxing if it isn't P1, the number of arrangements that symmetry makes the same as this one, the relaxed volume in Å³/atom, and the energy in meV per atom above the lowest state of Mn5Co3F26 that the search found. 

Mn Mn Mn Mn Co Co Mn Co, ×4, 11.94, +26.0
Mn Co Mn Mn Mn Co Mn Co, ×4, 11.81, +0.4
Mn Co Mn Co Mn Mn Mn Co, ×4, 11.83, +0.7
Mn Mn Mn Co Co Mn Mn Co, ×4, 11.82, +0.3
Mn Mn Co Co Mn Mn Mn Co, ×4, 11.83, +3.9
Mn Mn Mn Co Co Co Mn Mn, ×4, 11.92, +24.7
Co Mn Mn Co Mn Mn Mn Co, ×4, 11.86, +1.6
Mn Co Mn Co Mn Co Mn Mn, ×4, 11.82, +0.1
Mn Mn Mn Co Mn Co Mn Co, ×4, 11.85, +0.3
Mn Mn Mn Co Mn Mn Co Co, ×4, 11.94, +24.8
Co Co Mn Co Mn Mn Mn Mn, ×4, 11.84, +3.6
Mn Mn Mn Mn Mn Co Co Co, ×4, 11.81, 0.0
Co Mn Mn Mn Co Mn Mn Co, ×4, 11.84, +1.4
Co Co Mn Mn Mn Mn Mn Co, ×4, 11.82, +2.8

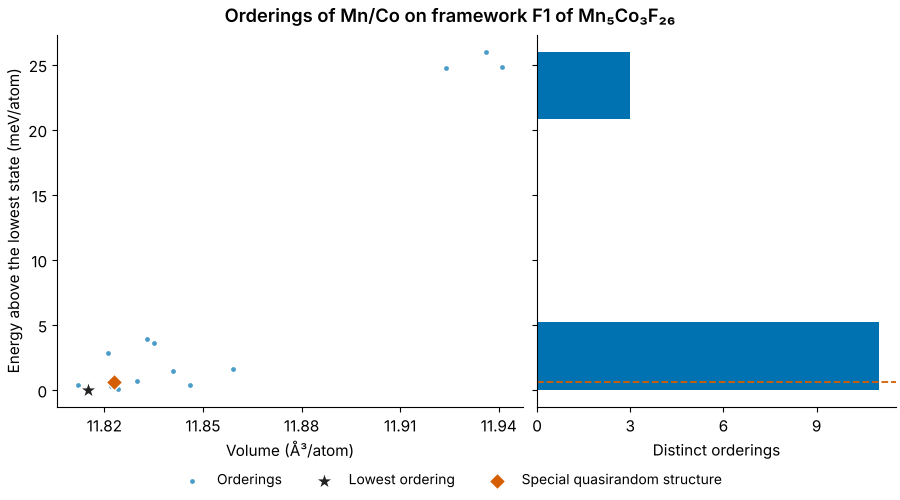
The 14 distinct orderings of Mn/Co in the 34-atom cell of framework F1 lie from 0.0 to +26.0 meV/atom once relaxed. The special quasirandom structure lies at +0.6. The mean over all arrangements is +6.5.
